# Inelastic neutron scattering: Na2Cu4TeCl8, polymorph S777

The nominal charges in Na2Cu4TeCl8 are Na +1, Cu +2, Te -2 and Cl -1.

The phonons here are calculated in the learned interatomic potential that was used for the structure search.

A neutron that creates a phonon loses that phonon's energy, so the scattering at each momentum transfer Q maps the spectrum. For one mode of angular frequency ω and eigenvector e, the strength is |Σ b·exp(−Q·U·Q/2)·(Q·e)/√m|²·(n + 1)·ħ/(2ω). Σ runs over the primitive cell's N atoms, b is the natural element's coherent scattering length in pymatgen's table, U the atom's mean square displacement, m its mass and n the mode's occupation. The dynamical matrix is taken at Q with the atoms' positions in its phases, so e already holds the phase factor through which the atoms interfere. S(Q, E) is the sum of the strengths in an energy bin, averaged over the directions of Q, and divided by N and by the bin's width. Modes under 0.1 THz are left out.

## Polymorph S777

The phonons are the learned potential's, from a supercell of 1500 atoms. In each of 40 shells of Q, 0.25 1/Å thick, 100 vectors were drawn at random. The table gives S(Q, E) in thousandths of fm² per meV and atom, averaged over ranges of Q in 1/Å. Empty rows are skipped. Below the optical modes the scattering comes from few of the vectors, and is the least sure. Warming fills the low modes, but its thermal factor also weakens every one-phonon line, so the warm spectrum can lie under the cold one at high energies.

| Energy (meV) | 20 K, Q 0 to 2 | 20 K, Q 2 to 4 | 20 K, Q 4 to 6 | 20 K, Q 6 to 8 | 20 K, Q 8 to 10 | 300 K, Q 2 to 10 |
| --- | --- | --- | --- | --- | --- | --- |
| 0.0 to 1.0 | 0.4 | 6.2 | 17.8 | 6.5 | 112.7 | 138.5 |
| 1.0 to 1.9 | 2.3 | 27.0 | 125.2 | 172.0 | 256.5 | 598.6 |
| 1.9 to 2.9 | 5.4 | 72.9 | 144.8 | 276.7 | 310.5 | 686.9 |
| 2.9 to 3.9 | 8.2 | 136.3 | 245.4 | 417.8 | 710.3 | 995.3 |
| 3.9 to 4.9 | 13.8 | 197.4 | 443.4 | 707.1 | 1050.8 | 1224.6 |
| 4.9 to 5.8 | 17.1 | 228.4 | 498.7 | 936.8 | 1328.1 | 1265.0 |
| 5.8 to 6.8 | 11.4 | 179.6 | 382.7 | 724.2 | 1030.3 | 845.3 |
| 6.8 to 7.8 | 14.8 | 179.1 | 402.7 | 723.7 | 954.5 | 751.6 |
| 7.8 to 8.8 | 14.6 | 164.3 | 389.0 | 659.0 | 953.7 | 647.5 |
| 8.8 to 9.7 | 11.9 | 126.4 | 279.4 | 506.2 | 688.9 | 419.7 |
| 9.7 to 10.7 | 10.0 | 110.3 | 263.0 | 457.6 | 649.3 | 423.6 |
| 10.7 to 11.7 | 4.7 | 70.4 | 160.2 | 280.3 | 414.4 | 264.5 |
| 11.7 to 12.6 | 6.0 | 60.5 | 147.3 | 270.6 | 376.6 | 222.2 |
| 12.6 to 13.6 | 8.6 | 79.8 | 189.9 | 322.7 | 467.9 | 254.2 |
| 13.6 to 14.6 | 8.3 | 71.5 | 164.4 | 291.3 | 427.3 | 218.2 |
| 14.6 to 15.6 | 10.4 | 81.2 | 204.6 | 339.4 | 527.8 | 261.0 |
| 15.6 to 16.5 | 7.7 | 64.6 | 163.2 | 265.3 | 381.4 | 200.2 |
| 16.5 to 17.5 | 7.1 | 51.7 | 127.6 | 213.5 | 336.7 | 154.2 |
| 17.5 to 18.5 | 5.3 | 44.6 | 105.4 | 186.5 | 278.4 | 119.2 |
| 18.5 to 19.5 | 9.2 | 57.8 | 146.0 | 259.0 | 372.9 | 159.7 |
| 19.5 to 20.4 | 11.6 | 68.3 | 179.3 | 321.7 | 455.9 | 192.9 |
| 20.4 to 21.4 | 7.6 | 47.7 | 134.1 | 229.8 | 331.0 | 139.2 |
| 21.4 to 22.4 | 5.8 | 40.7 | 96.5 | 195.9 | 267.3 | 108.4 |
| 22.4 to 23.3 | 7.1 | 44.8 | 117.1 | 204.3 | 309.7 | 121.2 |
| 23.3 to 24.3 | 5.1 | 36.1 | 92.0 | 158.2 | 241.1 | 94.8 |
| 24.3 to 25.3 | 3.6 | 24.1 | 52.6 | 94.2 | 146.6 | 54.5 |
| 25.3 to 26.3 | 1.7 | 7.6 | 25.9 | 40.4 | 57.9 | 22.3 |
| 26.3 to 27.2 | 4.8 | 25.3 | 72.8 | 124.8 | 189.7 | 68.9 |
| 27.2 to 28.2 | 4.8 | 27.6 | 73.5 | 132.2 | 187.9 | 67.9 |
| 28.2 to 29.2 | 7.4 | 34.7 | 96.9 | 165.6 | 256.5 | 84.9 |
| 29.2 to 30.2 | 7.6 | 37.7 | 95.8 | 174.3 | 263.4 | 87.0 |
| 30.2 to 31.1 | 7.0 | 30.3 | 91.2 | 161.5 | 235.5 | 78.6 |
| 31.1 to 32.1 | 8.1 | 40.1 | 110.7 | 196.9 | 285.6 | 91.8 |
| 32.1 to 33.1 | 6.9 | 29.8 | 87.2 | 153.9 | 212.2 | 69.9 |
| 33.1 to 34.0 | 6.9 | 27.6 | 84.2 | 154.5 | 205.9 | 67.0 |
| 34.0 to 35.0 | 6.0 | 26.3 | 71.2 | 123.0 | 192.8 | 59.0 |
| 35.0 to 36.0 | 5.7 | 23.1 | 65.5 | 114.1 | 171.6 | 50.7 |
| 36.0 to 37.0 | 2.9 | 10.1 | 33.5 | 65.9 | 85.2 | 30.6 |
| 37.0 to 37.9 | 2.7 | 7.2 | 30.7 | 52.2 | 62.5 | 25.0 |

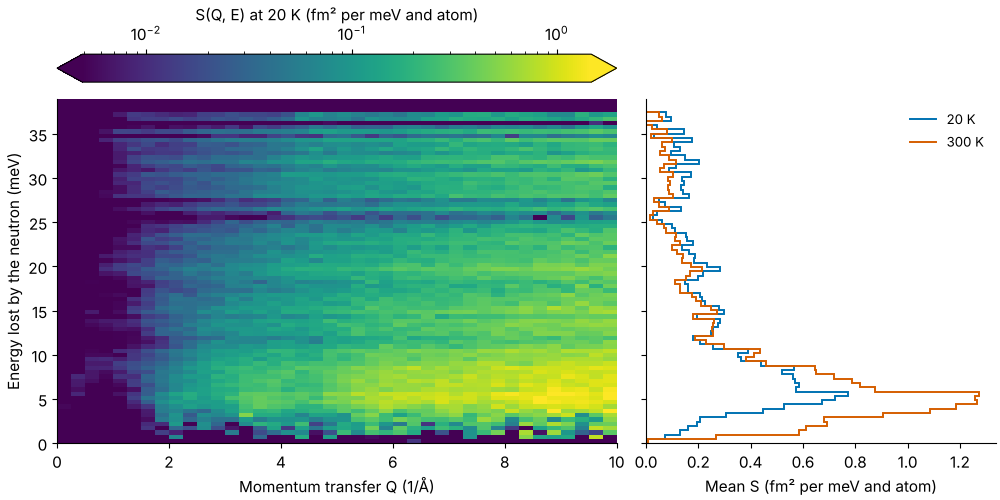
The coherent one-phonon scattering by a powder of S777 at 20 K (left, on a logarithmic scale), and its mean over Q from 2 to 10 1/Å at two temperatures (right). The speckle comes from sampling 100 vectors in each shell of Q.

These are the peaks of the mean spectrum at 20 K. A peak is a bin, 0.49 meV wide, that stands over three combined standard errors above the dip between it and any higher one. The search starts after the first bin that lies wholly above 0.1 THz, and at most the ten highest are listed.

| Energy (meV) | THz | S (fm² per meV and atom) | Standard error of S over ten batches of directions |
| --- | --- | --- | --- |
| 5.6 | 1.35 | 0.7736 | ±0.0224 |
| 10.5 | 2.53 | 0.3886 | ±0.0097 |
| 13.9 | 3.35 | 0.2836 | ±0.0081 |
| 14.8 | 3.59 | 0.2977 | ±0.0074 |
| 19.7 | 4.76 | 0.2813 | ±0.0080 |
| 22.6 | 5.47 | 0.1803 | ±0.0062 |
| 28.0 | 6.76 | 0.1627 | ±0.0039 |
| 30.4 | 7.35 | 0.1709 | ±0.0054 |
| 31.9 | 7.70 | 0.2013 | ±0.0038 |
| 34.3 | 8.29 | 0.1744 | ±0.0022 |

## Limits

As a test, six supercells were drawn from the harmonic phonons' own distribution of displacements, with zero-point motion. This is the rms force that the harmonic constants miss in them, as a share of the whole, at the first of 100, 300 and 600 K where it passes 40%. The test's supercell is smaller than the phonons', and has harmonic constants of its own. A large share need not shift an element's mean frequency much.

| T (K) | All atoms of S777 | Na | Cl | Cu | Te |
| --- | --- | --- | --- | --- | --- |
| 300 | 41% | 40% | 40% | 45% | 27% |

The bars cover the sampling alone. Incoherent scattering, absorption, scattering by several phonons and the modes' widths are left out, as is which Q and E an instrument can reach. In S777 41% of the rms force at 300 K isn't harmonic, so its values at that temperature and above are rough. No separate long-range electric term is added to the phonons, so the splitting of longitudinal from transverse optical modes is missing at Γ and rough near it. The potential has no spins, and magnetic scattering is left out.
